# Isotope shifts of the vibrations: Zn4HI7, polymorph S24

The nominal charges in Zn4HI7 are Zn +2, H -1 and I -1.

The modes are from r²SCAN+rVV10, in our DFT code.

Changing an isotope changes the masses and leaves the force constants alone, so the shifts show which atoms each line belongs to. The dynamical matrix was built again from the force constants that were calculated for the vibrations at Γ, with each of the elements below in turn given another mass, and modes were paired by the overlap of their eigenvectors. A star marks a pair whose squared overlap is under 0.7, where the new mass mixes neighbouring modes and the shift means little. The masses are physical constants.

| Element | Usual mass (amu) | Substituted mass (amu) |
| --- | --- | --- |
| H | 1.008 | 2.014 |
| Zn | 65.380 | 67.925 |

| cm⁻¹ | Symmetry | H's share (%), and shift with ²H (cm⁻¹) | Zn's share (%), and shift with ⁶⁸Zn (cm⁻¹) |
| --- | --- | --- | --- |
| 20.4 | Bg | 0, 0.00 | 9, -0.04 |
| 22.3 | Ag | 0, -0.01 | 22, -0.09 |
| 23.2 | Bu | 0, 0.00 | 3, -0.02 |
| 23.3 | Bg | 0, -0.02 | 23, -0.10 |
| 30.4 | Au | 0, 0.00 | 8, -0.05 |
| 30.7 | Ag | 0, 0.00 | 17, -0.10 |
| 32.8 | Bg | 0, -0.03 | 28, -0.18 |
| 35.3 | Bu | 0, -0.04 | 21, -0.14 |
| 35.6 | Bg | 0, -0.02 | 16, -0.11 |
| 36.2 | Ag | 0, 0.00 | 1, -0.01 |
| 39.1 | Au | 0, -0.02 | 9, -0.07 |
| 42.2 | Bg | 0, 0.00 | 4, -0.03 |
| 43.7 | Ag | 0, -0.02 | 26, -0.22 |
| 45.1 | Bu | 0, 0.00 | 5, -0.04 |
| 48.1 | Au | 0, -0.02 | 19, -0.18 |
| 49.8 | Bu | 0, -0.01 | 26, -0.25 |
| 50.8 | Bg | 0, 0.00 | 20, -0.19 |
| 51.5 | Ag | 0, -0.01 | 24, -0.24 |
| 54.3 | Bu | 0, 0.00 | 20, -0.20 |
| 54.7 | Bg | 0, -0.01 | 35, -0.37 |
| 55.3 | Ag | 0, -0.03 | 29, -0.31 |
| 55.7 | Au | 0, -0.02 | 25, -0.28 |
| 56.9 | Au | 0, 0.00 | 32, -0.35 |
| 60.4 | Bu | 0, -0.07 | 45, -0.53 |
| 62.4 | Au | 0, -0.05 | 17, -0.20 |
| 64.4 | Ag | 0, -0.04 | 12, -0.15 |
| 64.6 | Bg | 0, -0.05 | 23, -0.30 |
| 64.7 | Bu | 0, -0.11 | 32, -0.40 |
| 65.3 | Bg | 0, -0.09 | 39, -0.47 |
| 71.8 | Au | 0, -0.02 | 20, -0.28 |
| 73.2 | Bg | 0, -0.01 | 26, -0.36 |
| 73.8 | Bu | 0, -0.02 | 21, -0.29 |
| 77.3 | Ag | 0, -0.01 | 21, -0.32 |
| 88.3 | Au | 1, -0.32 | 30, -0.51 |
| 89.0 | Ag | 1, -0.35 | 32, -0.55 |
| 128.4 | Au | 0, -0.01 | 3, -0.08 |
| 131.7 | Bg | 0, -0.01 | 4, -0.10 |
| 131.8 | Ag | 0, 0.00 | 3, -0.07 |
| 133.8 | Bu | 0, -0.01 | 4, -0.12 |
| 142.5 | Bu | 0, -0.10 | 36, -0.97 |
| 142.7 | Bg | 0, -0.11 | 38, -1.01 |
| 156.0 | Bu | 0, -0.04 | 64, -1.89 |
| 156.4 | Ag | 0, -0.01 | 62, -1.81 |
| 156.4 | Au | 0, 0.00 | 62, -1.83 |
| 156.6 | Bg | 0, -0.05 | 64, -1.88 |
| 163.9 | Ag | 0, -0.22 | 62, -1.92 |
| 164.1 | Au | 0, -0.31 | 62, -1.91 |
| 168.7 | Bu | 0, -0.09 | 62, -1.97 |
| 169.0 | Bg | 0, -0.07 | 61, -1.92 |
| 170.0 | Au | 2, -1.25 | 59, -1.88 |
| 170.1 | Ag | 2, -1.36 | 61, -1.95 |
| 176.3 | Bg | 0, 0.00 | 75, -2.49 |
| 178.3 | Bu | 0, -0.01 | 76, -2.57 |
| 180.5 | Ag | 0, 0.00 | 76, -2.58 |
| 181.6 | Au | 0, -0.03 | 79, -2.71 |
| 183.5 | Bu | 0, -0.01 | 68, -2.34 |
| 186.9 | Bg | 0, -0.01 | 67, -2.36 |
| 188.4 | Bu | 0, 0.00 | 70, -2.47 |
| 189.6 | Au | 0, -0.01 | 74, -2.64 |
| 191.3 | Ag | 0, 0.00 | 76, -2.73 |
| 195.8 | Bg | 0, -0.03 | 70, -2.56 |
| 196.3 | Ag | 0, -0.02 | 74, -2.73 |
| 200.0 | Au | 0, -0.01 | 75, -2.81 |
| 467.0 | Bu | 99, -135.19 | 0, -0.01 |
| 467.2 | Bg | 99, -135.35 | 0, -0.01 |
| 811.9 | Au | 97, -228.24 | 3, -0.47 |
| 812.9 | Ag | 97, -228.44 | 3, -0.48 |
| 1749.6 | Bu | 99, -508.47 | 1, -0.18 |
| 1756.2 | Bg | 99, -510.28 | 1, -0.18 |

For a small change of mass, or a mode that the element dominates, and unless the mode mixes with a near one of its own symmetry, a shift is close to ω[√(1 − s(1 − m/m′)) − 1], where m and m′ are the two masses and s is the element's share of the kinetic energy. That is exact for a diatomic molecule, and for any mode to first order in the change of mass. For the mode at 1756 cm⁻¹ (Bg) with ²H that is 1756.2 × [√(1 − 0.994 × 0.4995) − 1] = -510.29 cm⁻¹, against -510.28 from the whole matrix. The shifts are harmonic, and leave out the change of volume and the disorder of a mixture of isotopes.

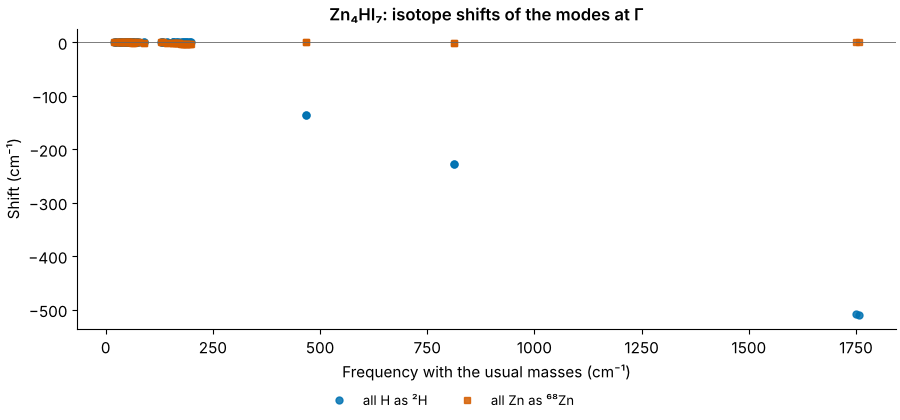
How far each real mode at Γ of polymorph S24 of Zn4HI7 moves when all atoms of one element are given another isotope's mass.
